# The orderings of TaVCu18As3PO24 on framework F3

The nominal charges in TaVCu18As3PO24 are Ta +5, V +5, Cu +1, As +5, P +5 and O -2. This lists ways in which its elements can be arranged on one framework, each relaxed, atoms and cell together. These energies come from a learned interatomic potential, not from DFT, and are for static structures at zero pressure.

Framework F3 was taken from state S8. In its cell of 48 atoms, P, V, As and Ta share sites, which gives 120 arrangements. With the shared sites taken as alike it has space group P-1, and 2 symmetry operations map the cell on itself. Symmetry leaves 60 distinct ones, and all were relaxed.

The mean cell, in Å and degrees: a 6.301, b 10.098, c 11.564, α 67.0, β 80.3, γ 73.4
Its other atoms, in fractional coordinates:
Cu 0.081 0.940 0.460
Cu 0.232 0.013 0.676
Cu 0.690 0.060 0.266
Cu 0.233 0.679 0.337
Cu 0.586 0.943 0.516
Cu 0.543 0.320 0.389
Cu 0.185 0.725 0.880
Cu 0.693 0.727 0.934
Cu 0.076 0.605 0.126
Cu 0.587 0.611 0.179
Cu 0.188 0.394 0.545
Cu 0.545 0.977 0.037
Cu 0.081 0.275 0.791
Cu 0.587 0.274 0.847
Cu 0.691 0.393 0.602
Cu 0.541 0.653 0.724
Cu 0.197 0.057 0.214
Cu 0.234 0.341 0.004
O 0.252 0.982 0.087
O 0.811 0.999 0.086
O 0.065 0.742 0.525
O 0.152 0.118 0.350
O 0.693 0.258 0.209
O 0.622 0.882 0.381
O 0.531 0.015 0.644
O 0.958 0.999 0.646
O 0.240 0.652 0.751
O 0.817 0.663 0.752
O 0.064 0.406 0.190
O 0.145 0.783 0.016
O 0.704 0.926 0.871
O 0.623 0.550 0.045
O 0.531 0.682 0.309
O 0.960 0.665 0.311
O 0.243 0.321 0.416
O 0.816 0.331 0.420
O 0.067 0.077 0.856
O 0.150 0.454 0.680
O 0.700 0.592 0.540
O 0.624 0.214 0.712
O 0.530 0.348 0.974
O 0.962 0.324 0.981
The shared sites:
1 0.716 0.037 0.721
2 0.059 0.964 0.009
3 0.715 0.702 0.389
4 0.057 0.631 0.674
5 0.714 0.368 0.057
6 0.058 0.297 0.341

Each line gives the elements on the shared sites in that order, the space group before relaxing if it isn't P1, the number of arrangements that symmetry makes the same as this one, the relaxed volume in Å³/atom, and the energy in meV per atom above the lowest state of TaVCu18As3PO24 that the search found. 

As As Ta As V P, ×2, 13.47, +7.5
P V As As As Ta, ×2, 13.50, +5.9
P Ta As V As As, ×2, 13.43, +9.3
As V As Ta P As, ×2, 13.51, +6.8
V As As Ta As P, ×2, 13.50, +2.2
P As Ta As As V, ×2, 13.50, +2.3
P Ta V As As As, ×2, 13.53, +4.5
As P As V Ta As, ×2, 13.55, +5.4
Ta As As As P V, ×2, 13.58, +2.2
V As P As As Ta, ×2, 13.55, +5.4
P Ta As As V As, ×2, 13.47, +4.3
As As V As P Ta, ×2, 13.46, +4.2
P As As V Ta As, ×2, 13.61, +1.6
Ta As P As V As, ×2, 13.52, +2.5
As As As V P Ta, ×2, 13.38, +6.4
P As V As Ta As, ×2, 13.52, +2.5
P As As V As Ta, ×2, 13.50, +6.8
As As P Ta As V, ×2, 13.36, +5.4
V As P As Ta As, ×2, 13.47, +3.0
P As V As As Ta, ×2, 13.56, +4.7
V As P Ta As As, ×2, 13.46, +4.2
As As V Ta P As, ×2, 13.52, +4.4
Ta V P As As As, ×2, 13.45, +0.4
As Ta V As P As, ×2, 13.56, +5.4
As As Ta As P V, ×2, 13.57, +1.8
P V As As Ta As, ×2, 13.57, +1.8
V Ta P As As As, ×2, 13.34, +5.3
P As As As V Ta, ×2, 13.63, +6.9
As Ta As P V As, ×2, 13.50, +2.2
P V As Ta As As, ×2, 13.47, +7.5
As Ta P As As V, ×2, 13.50, +6.8
As Ta As V P As, ×2, 13.38, +6.6
V As Ta As P As, ×2, 13.52, +2.5
As V As As P Ta, ×2, 13.36, +5.4
As P As As Ta V, ×2, 13.47, +5.8
As Ta As As V P, ×2, 13.57, +1.8
As As V Ta As P, ×2, 13.48, +2.2
P As Ta V As As, ×2, 13.49, +2.2
As As P As V Ta, ×2, 13.47, +5.8
Ta As V As P As, ×2, 13.47, +3.0
P Ta As As As V, ×2, 13.51, +8.5
As V P Ta As As, ×2, 13.38, +6.4
P As Ta As V As, ×2, 13.47, +3.0
V As Ta As As P, ×2, 13.39, +6.6
P As As Ta As V, ×2, 13.39, +6.6
P As As As Ta V, ×2, 13.49, +1.7
As V Ta As P As, ×2, 13.62, +1.6
V As As As P Ta, ×2, 13.53, +4.5
As Ta V As As P, ×2, 13.62, +1.6
As As As Ta V P, ×2, 13.59, +2.2
V Ta As P As As, ×2, 13.49, +2.2
As Ta P As V As, ×2, 13.56, +4.7
P V Ta As As As, ×2, 13.58, +2.2
V As As Ta P As, ×2, 13.57, +4.7
As As As Ta P V, ×2, 13.50, +5.9
As Ta As As P V, ×2, 13.47, +7.5
As Ta P V As As, ×2, 13.49, +5.9
V Ta As As P As, ×2, 13.47, +9.0
As As Ta V P As, ×2, 13.48, +1.8
As As P Ta V As, ×2, 13.53, +4.5

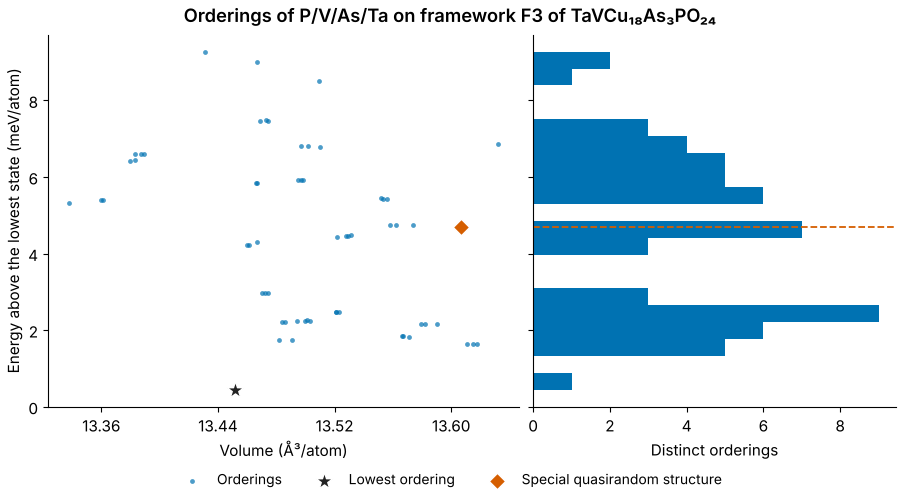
The 60 distinct orderings of P/V/As/Ta in the 48-atom cell of framework F3 lie from +0.4 to +9.3 meV/atom once relaxed. The special quasirandom structure lies at +4.7. The mean over all arrangements is +4.4.
